# Inelastic neutron scattering: Rb3Cu2SeBr3, polymorph S3

The nominal charges in Rb3Cu2SeBr3 are Rb +1, Cu +1, Se -2 and Br -1.

The phonons here are calculated in the learned interatomic potential that was used for the structure search.

A neutron that creates a phonon loses that phonon's energy, so the scattering at each momentum transfer Q maps the spectrum. For one mode of angular frequency ω and eigenvector e, the strength is |Σ b·exp(−Q·U·Q/2)·(Q·e)/√m|²·(n + 1)·ħ/(2ω). Σ runs over the primitive cell's N atoms, b is the natural element's coherent scattering length in pymatgen's table, U the atom's mean square displacement, m its mass and n the mode's occupation. The dynamical matrix is taken at Q with the atoms' positions in its phases, so e already holds the phase factor through which the atoms interfere. S(Q, E) is the sum of the strengths in an energy bin, averaged over the directions of Q, and divided by N and by the bin's width. Modes under 0.1 THz are left out.

## Polymorph S3

The phonons are the learned potential's, from a supercell of 1332 atoms. In each of 40 shells of Q, 0.25 1/Å thick, 100 vectors were drawn at random. The table gives S(Q, E) in thousandths of fm² per meV and atom, averaged over ranges of Q in 1/Å. Empty rows are skipped. Below the optical modes the scattering comes from few of the vectors, and is the least sure. Warming fills the low modes, but its thermal factor also weakens every one-phonon line, so the warm spectrum can lie under the cold one at high energies.

| Energy (meV) | 20 K, Q 0 to 2 | 20 K, Q 2 to 4 | 20 K, Q 4 to 6 | 20 K, Q 6 to 8 | 20 K, Q 8 to 10 | 300 K, Q 2 to 10 |
| --- | --- | --- | --- | --- | --- | --- |
| 0.0 to 1.0 | 1.8 | 33.7 | 55.4 | 110.0 | 107.3 | 367.4 |
| 1.0 to 2.0 | 2.6 | 51.7 | 123.7 | 265.1 | 248.1 | 644.0 |
| 2.0 to 3.0 | 8.8 | 88.1 | 142.8 | 338.7 | 496.3 | 706.9 |
| 3.0 to 4.0 | 12.3 | 133.1 | 339.7 | 518.7 | 945.9 | 1019.8 |
| 4.0 to 5.0 | 14.6 | 136.8 | 400.4 | 645.7 | 992.7 | 961.2 |
| 5.0 to 6.0 | 11.1 | 142.8 | 352.4 | 646.5 | 972.3 | 798.4 |
| 6.0 to 7.0 | 10.4 | 138.0 | 337.9 | 655.5 | 896.2 | 683.4 |
| 7.0 to 8.0 | 12.4 | 141.6 | 337.4 | 557.0 | 852.5 | 583.3 |
| 8.0 to 9.0 | 11.1 | 98.8 | 229.4 | 421.7 | 597.4 | 374.5 |
| 9.0 to 10.0 | 11.4 | 84.0 | 208.5 | 436.9 | 593.0 | 315.9 |
| 10.0 to 11.0 | 12.8 | 91.1 | 243.2 | 431.6 | 555.2 | 306.9 |
| 11.0 to 12.0 | 20.0 | 119.3 | 306.8 | 521.7 | 773.1 | 364.0 |
| 12.0 to 13.0 | 20.4 | 114.0 | 290.5 | 484.7 | 802.6 | 332.1 |
| 13.0 to 14.0 | 6.1 | 43.6 | 111.3 | 184.7 | 292.6 | 125.2 |
| 14.0 to 15.0 | 4.2 | 25.1 | 66.3 | 114.5 | 181.8 | 75.9 |
| 15.0 to 16.0 | 3.3 | 18.9 | 45.7 | 88.4 | 143.0 | 56.3 |
| 16.0 to 17.0 | 3.5 | 18.5 | 44.3 | 84.0 | 131.8 | 53.5 |
| 17.0 to 18.0 | 1.7 | 9.7 | 23.9 | 43.7 | 64.5 | 26.6 |
| 18.0 to 19.0 | 1.0 | 6.1 | 13.3 | 27.4 | 40.1 | 15.3 |
| 19.0 to 20.0 | 2.8 | 12.3 | 31.4 | 62.0 | 91.9 | 34.6 |
| 20.0 to 21.0 | 0.5 | 3.0 | 8.6 | 15.1 | 19.9 | 8.6 |
| 21.0 to 22.0 | 0.5 | 4.8 | 11.3 | 22.7 | 38.1 | 13.6 |
| 22.0 to 23.0 | 0.2 | 2.3 | 5.4 | 10.3 | 13.0 | 5.6 |
| 23.0 to 24.0 | 0.5 | 5.1 | 12.0 | 22.8 | 30.4 | 12.6 |
| 24.0 to 25.1 | 0.8 | 6.6 | 15.1 | 29.9 | 46.2 | 16.9 |
| 25.1 to 26.1 | 0.2 | 1.8 | 4.5 | 10.6 | 13.8 | 5.3 |
| 26.1 to 27.1 | 0.1 | 0.9 | 3.0 | 5.6 | 5.7 | 2.6 |
| 27.1 to 28.1 | 0.1 | 0.7 | 2.3 | 4.5 | 6.2 | 2.1 |
| 28.1 to 29.1 | 0.6 | 3.2 | 9.4 | 17.5 | 24.9 | 7.7 |
| 29.1 to 30.1 | 1.0 | 5.0 | 16.3 | 29.6 | 37.2 | 12.3 |
| 30.1 to 31.1 | 0.8 | 3.3 | 10.7 | 20.0 | 25.8 | 8.4 |
| 31.1 to 32.1 | 0.8 | 2.7 | 8.6 | 16.9 | 21.6 | 7.2 |
| 32.1 to 33.1 | 0.4 | 1.5 | 5.6 | 9.4 | 14.9 | 4.5 |
| 33.1 to 34.1 | 1.1 | 2.8 | 9.1 | 15.4 | 24.2 | 7.0 |
| 34.1 to 35.1 | 1.8 | 3.8 | 14.2 | 26.3 | 37.3 | 11.3 |
| 35.1 to 36.1 | 0.1 | 0.2 | 0.6 | 1.2 | 1.7 | 0.5 |
| 37.1 to 38.1 | 1.5 | 4.2 | 14.2 | 27.6 | 36.2 | 10.9 |
| 38.1 to 39.1 | 1.0 | 2.0 | 8.5 | 13.9 | 20.3 | 5.9 |

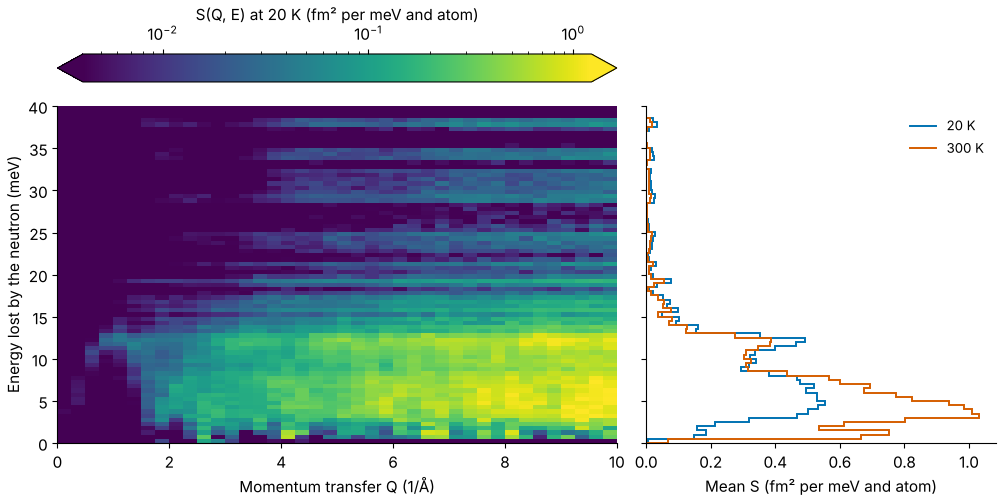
The coherent one-phonon scattering by a powder of S3 at 20 K (left, on a logarithmic scale), and its mean over Q from 2 to 10 1/Å at two temperatures (right). The speckle comes from sampling 100 vectors in each shell of Q.

These are the peaks of the mean spectrum at 20 K. A peak is a bin, 0.50 meV wide, that stands over three combined standard errors above the dip between it and any higher one. The search starts after the first bin that lies wholly above 0.1 THz, and at most the ten highest are listed.

| Energy (meV) | THz | S (fm² per meV and atom) | Standard error of S over ten batches of directions |
| --- | --- | --- | --- |
| 4.8 | 1.15 | 0.5549 | ±0.0203 |
| 12.3 | 2.97 | 0.4931 | ±0.0078 |
| 15.8 | 3.82 | 0.0981 | ±0.0024 |
| 16.8 | 4.06 | 0.0746 | ±0.0021 |
| 19.3 | 4.66 | 0.0771 | ±0.0021 |
| 21.3 | 5.15 | 0.0300 | ±0.0008 |
| 24.8 | 6.00 | 0.0266 | ±0.0010 |
| 29.3 | 7.09 | 0.0268 | ±0.0008 |
| 33.8 | 8.18 | 0.0229 | ±0.0011 |
| 37.8 | 9.15 | 0.0339 | ±0.0007 |

## Limits

As a test, six supercells were drawn from the harmonic phonons' own distribution of displacements, with zero-point motion. This is the rms force that the harmonic constants miss in them, as a share of the whole, at the first of 100, 300 and 600 K where it passes 40%. The test's supercell is smaller than the phonons', and has harmonic constants of its own. A large share need not shift an element's mean frequency much.

| T (K) | All atoms of S3 | Cu | Se | Br | Rb |
| --- | --- | --- | --- | --- | --- |
| 600 | 56% | 65% | 46% | 51% | 51% |

The bars cover the sampling alone. Incoherent scattering, absorption, scattering by several phonons and the modes' widths are left out, as is which Q and E an instrument can reach. In S3 56% of the rms force at 600 K isn't harmonic, so its values at that temperature and above are rough. No separate long-range electric term is added to the phonons, so the splitting of longitudinal from transverse optical modes is missing at Γ and rough near it.
